# Raman spectra of a single crystal: Ag4B2OF8, polymorph S38

The nominal charges in Ag4B2OF8 are Ag +1, B +3, O -2 and F -1.

The modes are from r²SCAN+rVV10, and the response to a field from r²SCAN, in our DFT code.

A single crystal shows a mode's Raman tensor entry by entry. With the laser polarised along i and the analyser along j, a line's area goes as the square of the entry ij, summed over a degenerate mode's partners, times (ν₀ − ν)⁴ (n + 1)/ν, as in a powder. The tensors are those calculated for the Raman spectrum, in the Cartesian axes of the relaxed cell, and are printed in its log.

The largest area is that of the mode at 64 cm⁻¹ (Ag) in the geometry yy, where the squared entry is 0.0537 Å⁴/amu. With that as 100, at 532 nm and 300 K, the areas are:

| cm⁻¹ | Symmetry | xx | yy | zz | yz | xz | xy |
| --- | --- | --- | --- | --- | --- | --- | --- |
| 33.5 | Ag | 10.3 | 37.7 | 2.1 | 3.2 | 1.5 | 1.6 |
| 42.7 | Ag | 2.5 | 0.3 | 47.1 | 0.2 | 8.8 | 22.4 |
| 43.6 | Ag | 37.4 | 6.0 | 1.5 | 0.3 | 7.9 | 3.3 |
| 48.5 | Ag | 13.9 | 3.7 | 25.1 | 0.0 | 2.9 | 1.1 |
| 51.9 | Ag | 0.1 | 77.5 | 43.2 | 1.1 | 4.6 | 2.5 |
| 64.0 | Ag | 72.1 | 100.0 | 47.0 | 5.6 | 3.6 | 77.0 |
| 73.5 | Ag | 5.6 | 1.2 | 0.7 | 2.2 | 0.0 | 0.1 |
| 76.5 | Ag | 25.7 | 18.6 | 34.7 | 4.5 | 0.8 | 0.4 |
| 79.9 | Ag | 2.8 | 0.1 | 9.1 | 0.0 | 0.0 | 0.0 |
| 85.5 | Ag | 2.9 | 2.5 | 14.5 | 0.0 | 3.6 | 0.1 |
| 101.0 | Ag | 4.8 | 4.5 | 3.7 | 0.5 | 0.0 | 1.7 |
| 119.3 | Ag | 1.5 | 0.9 | 0.3 | 2.2 | 2.7 | 1.8 |
| 123.9 | Ag | 11.7 | 9.7 | 0.0 | 0.2 | 2.5 | 0.2 |
| 129.9 | Ag | 10.2 | 21.5 | 1.3 | 0.1 | 0.1 | 2.2 |
| 135.9 | Ag | 1.3 | 1.4 | 0.8 | 0.2 | 2.3 | 0.1 |
| 143.8 | Ag | 0.0 | 0.1 | 0.0 | 0.0 | 0.6 | 5.8 |
| 157.8 | Ag | 26.7 | 16.3 | 0.2 | 0.4 | 3.5 | 4.2 |
| 163.7 | Ag | 29.1 | 9.9 | 3.4 | 0.4 | 0.6 | 0.6 |
| 169.2 | Ag | 14.6 | 14.4 | 1.6 | 1.4 | 1.3 | 0.7 |
| 196.9 | Ag | 0.1 | 0.0 | 0.3 | 0.4 | 0.0 | 0.1 |
| 261.6 | Ag | 38.4 | 0.3 | 0.4 | 2.0 | 6.4 | 22.5 |
| 273.6 | Ag | 1.5 | 5.6 | 0.2 | 5.1 | 0.4 | 16.5 |
| 286.1 | Ag | 9.0 | 1.6 | 18.4 | 0.9 | 1.8 | 14.2 |
| 299.0 | Ag | 3.4 | 0.0 | 5.6 | 1.8 | 0.9 | 0.1 |
| 306.3 | Ag | 9.4 | 1.3 | 1.2 | 0.1 | 0.2 | 20.8 |
| 312.8 | Ag | 0.9 | 0.0 | 1.4 | 0.0 | 0.1 | 0.1 |
| 332.2 | Ag | 7.6 | 6.4 | 0.0 | 0.1 | 0.2 | 0.3 |
| 390.4 | Ag | 1.1 | 4.8 | 1.7 | 0.4 | 0.6 | 0.3 |
| 446.3 | Ag | 1.9 | 0.2 | 0.6 | 0.2 | 0.1 | 1.5 |
| 475.4 | Ag | 0.0 | 0.2 | 1.4 | 1.2 | 0.0 | 0.0 |
| 491.0 | Ag | 1.3 | 0.4 | 7.1 | 0.1 | 0.3 | 1.2 |
| 553.4 | Ag | 0.4 | 0.2 | 0.0 | 0.1 | 0.8 | 0.0 |
| 563.1 | Ag | 1.2 | 0.8 | 0.2 | 0.4 | 0.5 | 0.1 |
| 615.2 | Ag | 3.3 | 11.3 | 16.3 | 0.2 | 0.0 | 0.0 |
| 739.7 | Ag | 39.7 | 29.6 | 46.0 | 0.0 | 0.4 | 0.0 |
| 797.2 | Ag | 0.1 | 0.0 | 0.6 | 0.0 | 0.1 | 0.3 |
| 934.9 | Ag | 0.4 | 1.1 | 0.0 | 0.7 | 0.0 | 0.2 |
| 956.0 | Ag | 9.8 | 9.2 | 3.0 | 0.1 | 0.8 | 2.9 |
| 988.3 | Ag | 2.6 | 0.6 | 0.6 | 0.5 | 2.3 | 0.3 |
| 1066.0 | Ag | 5.2 | 0.1 | 0.1 | 0.6 | 0.1 | 0.2 |
| 1126.1 | Ag | 0.3 | 1.6 | 10.9 | 2.2 | 2.1 | 0.0 |
| 1151.4 | Ag | 2.7 | 8.9 | 10.5 | 0.6 | 0.3 | 0.2 |

The Raman tensors are static ones, which hold for a laser well below the crystal's electronic transitions. On its k-mesh, r²SCAN+rVV10 gives 1.38 eV for both the gap and the smallest direct gap. The r²SCAN run for the field gives a gap of 1.43 eV on its own mesh. HSE06 gives 2.81 eV, on the mesh of its run in a field. The laser's 2.33 eV lies within the range of these gaps, so the light may be absorbed, and the scattering may be resonant or nearly so.

These gaps are only a guide to where absorption starts, since semilocal functionals tend to make gaps too small, a k-mesh can miss the band edges, and excitons are left out. The modes' frequencies and symmetries don't depend on the laser, but the strengths are those of scattering far from resonance, and a spectrum measured with this laser may have different ones.

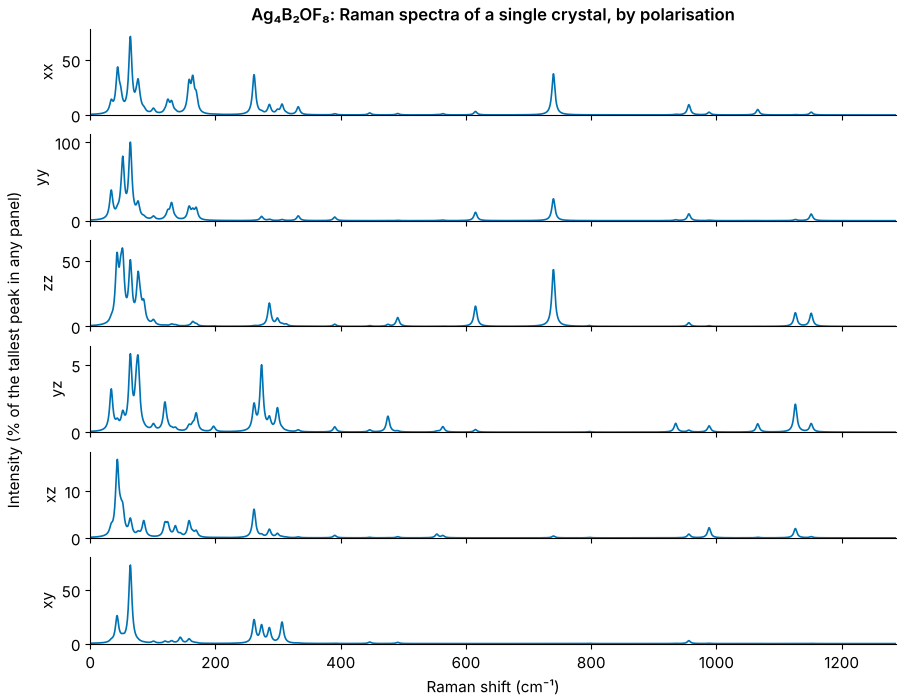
The Raman spectra of a single crystal of polymorph S38 of Ag4B2OF8 at 532 nm and 300 K, with resonance left out. Each panel's two letters are the Cartesian axes along which the incoming and the scattered light are polarised, and each has its own scale. Lines are drawn 6 cm⁻¹ wide.
